# Thermoelectric transport: NaLi6Cr8CuO28, polymorph F1

The bands are VASP's, in r²SCAN, with a Hubbard U where the polymorph has one.

The nominal charges in NaLi6Cr8CuO28 are Na +1, Li +1, Cr +6, Cu +1 and O -2.

## Thermoelectric transport in NaLi6Cr8CuO28 (F1)

The values are means over the orderings F1-1 (7%), F1-25 (66%) and F1-40 (19%), by the shares that they stand for at 300 K. The other 8% of the polymorph is left out, and may differ. Each is treated as a perfect crystal, so the scattering by disorder among them is left out. The bands, and any rates of scattering, are those of the calculation of the carriers.

## Ordering F1-1

### From the bands alone

The Seebeck coefficient S is the mean entropy that a carrier takes with it, over its charge. It depends on how the time between collisions changes with energy, and not on its size, so with few carriers, all of one kind, the bands nearly settle it. Rigid bands are filled to each doping. Two simple models show how much it hangs on the scattering: one time for all carriers, and a rate in proportion to the density of states, as sound waves give. σ/τ is the conductivity for each second of that one time. A mean S is tr(σS)/tr σ, in which each direction counts by its conductivity, so off-diagonal terms can put it outside the three entries shown. The second model's rate can turn the sign of S, which is that model's doing and no prediction. Where heat excites about as many carriers as the doping gives, electrons and holes cancel in S, which then hangs on the gap and on the ratio of their times.

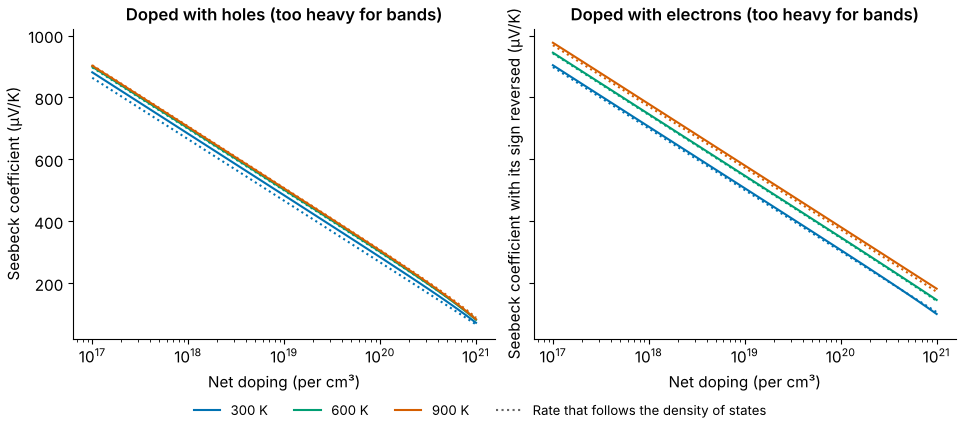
The Seebeck coefficient of ordering F1-1 of NaLi6Cr8CuO28 (F1) from its bands alone, for grains side by side. Solid lines give every carrier the same time between collisions, and dotted ones a rate of scattering in proportion to the density of states. Where the carriers are too heavy for bands, the values are only formal.

With holes, which are too heavy for band transport, so that these are formal values, BoltzTraP2's sums give the following, with S in μV/K:

| T (K) | Net doping per cm³ | Fermi level into the band (eV) | S xx | S yy | S zz | Mean S | Mean S in the second model | σ/τ (S/(m s)) |
| --- | --- | --- | --- | --- | --- | --- | --- | --- |
| 300 | 10¹⁷ | −0.227 | +932 | +901 | +882 | +881 | +864 | 2.85×10¹⁴ |
| 300 | 3×10¹⁷ | −0.199 | +837 | +806 | +788 | +787 | +769 | 8.55×10¹⁴ |
| 300 | 10¹⁸ | −0.168 | +733 | +702 | +684 | +683 | +665 | 2.85×10¹⁵ |
| 300 | 3×10¹⁸ | −0.139 | +638 | +608 | +589 | +588 | +571 | 8.54×10¹⁵ |
| 300 | 10¹⁹ | −0.108 | +535 | +504 | +485 | +484 | +467 | 2.84×10¹⁶ |
| 300 | 3×10¹⁹ | −0.079 | +440 | +409 | +391 | +389 | +372 | 8.46×10¹⁶ |
| 300 | 10²⁰ | −0.047 | +335 | +304 | +286 | +285 | +268 | 2.75×10¹⁷ |
| 300 | 3×10²⁰ | −0.015 | +237 | +207 | +189 | +188 | +173 | 7.68×10¹⁷ |
| 300 | 10²¹ | +0.028 | +119 | +90 | +74 | +73 | +68 | 1.95×10¹⁸ |
| 600 | 10¹⁷ | −0.492 | +927 | +909 | +900 | +899 | +897 | 1.56×10¹⁴ |
| 600 | 3×10¹⁷ | −0.435 | +832 | +815 | +806 | +805 | +802 | 4.66×10¹⁴ |
| 600 | 10¹⁸ | −0.373 | +728 | +711 | +702 | +701 | +699 | 1.55×10¹⁵ |
| 600 | 3×10¹⁸ | −0.316 | +634 | +616 | +607 | +606 | +604 | 4.66×10¹⁵ |
| 600 | 10¹⁹ | −0.254 | +530 | +512 | +503 | +502 | +500 | 1.55×10¹⁶ |
| 600 | 3×10¹⁹ | −0.196 | +435 | +417 | +408 | +407 | +405 | 4.62×10¹⁶ |
| 600 | 10²⁰ | −0.133 | +329 | +312 | +303 | +302 | +300 | 1.51×10¹⁷ |
| 600 | 3×10²⁰ | −0.072 | +230 | +213 | +205 | +203 | +203 | 4.25×10¹⁷ |
| 600 | 10²¹ | +0.005 | +108 | +91 | +84 | +82 | +87 | 1.11×10¹⁸ |
| 900 | 10¹⁷ | −0.761 | +916 | +908 | +903 | +902 | +904 | 1.06×10¹⁴ |
| 900 | 3×10¹⁷ | −0.676 | +826 | +815 | +810 | +809 | +810 | 3.17×10¹⁴ |
| 900 | 10¹⁸ | −0.583 | +723 | +711 | +706 | +705 | +707 | 1.06×10¹⁵ |
| 900 | 3×10¹⁸ | −0.497 | +628 | +616 | +611 | +610 | +612 | 3.17×10¹⁵ |
| 900 | 10¹⁹ | −0.404 | +524 | +513 | +507 | +506 | +508 | 1.05×10¹⁶ |
| 900 | 3×10¹⁹ | −0.318 | +429 | +417 | +412 | +411 | +413 | 3.14×10¹⁶ |
| 900 | 10²⁰ | −0.223 | +324 | +312 | +307 | +306 | +308 | 1.03×10¹⁷ |
| 900 | 3×10²⁰ | −0.133 | +224 | +213 | +208 | +207 | +209 | 2.90×10¹⁷ |
| 900 | 10²¹ | −0.020 | +101 | +90 | +86 | +84 | +90 | 7.65×10¹⁷ |

With four different tenths of the k-points left out of the fit, the mean S at 300 K and 10¹⁹ holes per cm³ is +484.2, +484.7, +484.3 and +484.2.

With electrons, which are too heavy for band transport, so that these are formal values, BoltzTraP2's sums give the following, with S in μV/K:

| T (K) | Net doping per cm³ | Fermi level into the band (eV) | S xx | S yy | S zz | Mean S | Mean S in the second model | σ/τ (S/(m s)) |
| --- | --- | --- | --- | --- | --- | --- | --- | --- |
| 300 | 10¹⁷ | −0.230 | −910 | −932 | −883 | −904 | −898 | 3.05×10¹⁴ |
| 300 | 3×10¹⁷ | −0.202 | −815 | −838 | −789 | −809 | −803 | 9.16×10¹⁴ |
| 300 | 10¹⁸ | −0.170 | −711 | −734 | −685 | −706 | −700 | 3.05×10¹⁵ |
| 300 | 3×10¹⁸ | −0.142 | −617 | −639 | −590 | −611 | −605 | 9.16×10¹⁵ |
| 300 | 10¹⁹ | −0.111 | −513 | −535 | −486 | −507 | −501 | 3.05×10¹⁶ |
| 300 | 3×10¹⁹ | −0.082 | −418 | −441 | −391 | −412 | −407 | 9.10×10¹⁶ |
| 300 | 10²⁰ | −0.050 | −314 | −336 | −286 | −308 | −303 | 2.99×10¹⁷ |
| 300 | 3×10²⁰ | −0.018 | −218 | −239 | −188 | −211 | −210 | 8.57×10¹⁷ |
| 300 | 10²¹ | +0.024 | −110 | −126 | −72 | −101 | −107 | 2.40×10¹⁸ |
| 600 | 10¹⁷ | −0.502 | −943 | −958 | −933 | −945 | −942 | 1.82×10¹⁴ |
| 600 | 3×10¹⁷ | −0.445 | −849 | −864 | −838 | −850 | −847 | 5.45×10¹⁴ |
| 600 | 10¹⁸ | −0.382 | −745 | −760 | −735 | −746 | −744 | 1.82×10¹⁵ |
| 600 | 3×10¹⁸ | −0.326 | −650 | −665 | −640 | −651 | −649 | 5.45×10¹⁵ |
| 600 | 10¹⁹ | −0.263 | −546 | −561 | −536 | −548 | −545 | 1.81×10¹⁶ |
| 600 | 3×10¹⁹ | −0.206 | −452 | −466 | −441 | −453 | −450 | 5.42×10¹⁶ |
| 600 | 10²⁰ | −0.143 | −347 | −362 | −338 | −349 | −346 | 1.78×10¹⁷ |
| 600 | 3×10²⁰ | −0.083 | −251 | −266 | −243 | −253 | −251 | 5.15×10¹⁷ |
| 600 | 10²¹ | −0.011 | −142 | −157 | −140 | −147 | −143 | 1.49×10¹⁸ |
| 900 | 10¹⁷ | −0.789 | −971 | −982 | −978 | −977 | −969 | 1.23×10¹⁴ |
| 900 | 3×10¹⁷ | −0.704 | −876 | −888 | −884 | −883 | −875 | 3.67×10¹⁴ |
| 900 | 10¹⁸ | −0.611 | −773 | −784 | −780 | −779 | −771 | 1.22×10¹⁵ |
| 900 | 3×10¹⁸ | −0.526 | −678 | −690 | −685 | −684 | −677 | 3.67×10¹⁵ |
| 900 | 10¹⁹ | −0.432 | −574 | −586 | −582 | −581 | −573 | 1.22×10¹⁶ |
| 900 | 3×10¹⁹ | −0.347 | −479 | −491 | −487 | −486 | −478 | 3.66×10¹⁶ |
| 900 | 10²⁰ | −0.252 | −375 | −387 | −383 | −382 | −374 | 1.21×10¹⁷ |
| 900 | 3×10²⁰ | −0.165 | −280 | −292 | −289 | −287 | −279 | 3.51×10¹⁷ |
| 900 | 10²¹ | −0.062 | −174 | −186 | −189 | −183 | −173 | 1.05×10¹⁸ |

With four different tenths of the k-points left out of the fit, the mean S at 300 K and 10¹⁹ electrons per cm³ is −507.0, −506.9, −507.0 and −506.8.

## Ordering F1-25

### From the bands alone

The Seebeck coefficient S is the mean entropy that a carrier takes with it, over its charge. It depends on how the time between collisions changes with energy, and not on its size, so with few carriers, all of one kind, the bands nearly settle it. Rigid bands are filled to each doping. Two simple models show how much it hangs on the scattering: one time for all carriers, and a rate in proportion to the density of states, as sound waves give. σ/τ is the conductivity for each second of that one time. A mean S is tr(σS)/tr σ, in which each direction counts by its conductivity, so off-diagonal terms can put it outside the three entries shown. The second model's rate can turn the sign of S, which is that model's doing and no prediction. Where heat excites about as many carriers as the doping gives, electrons and holes cancel in S, which then hangs on the gap and on the ratio of their times.

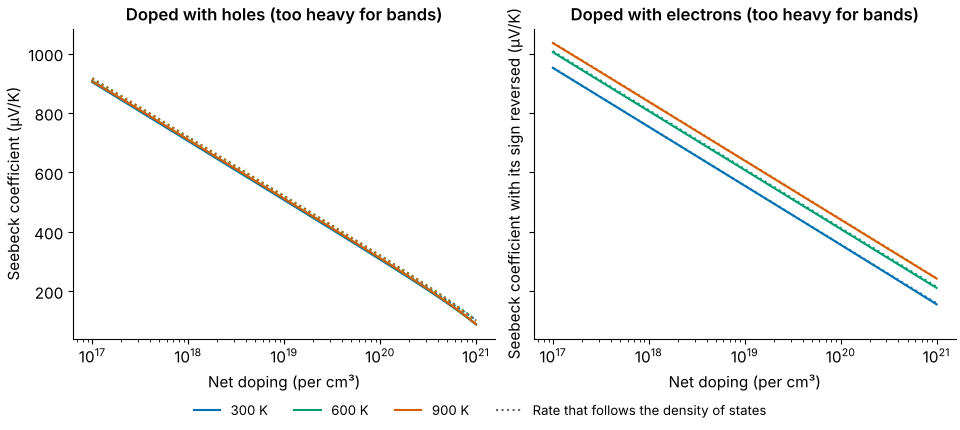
The Seebeck coefficient of ordering F1-25 of NaLi6Cr8CuO28 (F1) from its bands alone, for grains side by side. Solid lines give every carrier the same time between collisions, and dotted ones a rate of scattering in proportion to the density of states. Where the carriers are too heavy for bands, the values are only formal.

With holes, which are too heavy for band transport, so that these are formal values, BoltzTraP2's sums give the following, with S in μV/K:

| T (K) | Net doping per cm³ | Fermi level into the band (eV) | S xx | S yy | S zz | Mean S | Mean S in the second model | σ/τ (S/(m s)) |
| --- | --- | --- | --- | --- | --- | --- | --- | --- |
| 300 | 10¹⁷ | −0.244 | +904 | +908 | +911 | +904 | +908 | 9.32×10¹³ |
| 300 | 3×10¹⁷ | −0.216 | +809 | +813 | +816 | +809 | +813 | 2.79×10¹⁴ |
| 300 | 10¹⁸ | −0.184 | +706 | +709 | +713 | +706 | +710 | 9.31×10¹⁴ |
| 300 | 3×10¹⁸ | −0.156 | +611 | +615 | +618 | +611 | +615 | 2.79×10¹⁵ |
| 300 | 10¹⁹ | −0.125 | +507 | +511 | +514 | +507 | +511 | 9.29×10¹⁵ |
| 300 | 3×10¹⁹ | −0.096 | +412 | +416 | +419 | +412 | +416 | 2.77×10¹⁶ |
| 300 | 10²⁰ | −0.064 | +307 | +311 | +314 | +307 | +312 | 9.07×10¹⁶ |
| 300 | 3×10²⁰ | −0.034 | +209 | +212 | +215 | +208 | +215 | 2.57×10¹⁷ |
| 300 | 10²¹ | +0.005 | +91 | +92 | +94 | +88 | +103 | 6.90×10¹⁷ |
| 600 | 10¹⁷ | −0.513 | +910 | +910 | +912 | +908 | +918 | 5.03×10¹³ |
| 600 | 3×10¹⁷ | −0.457 | +815 | +815 | +817 | +814 | +823 | 1.51×10¹⁴ |
| 600 | 10¹⁸ | −0.394 | +711 | +712 | +713 | +710 | +719 | 5.03×10¹⁴ |
| 600 | 3×10¹⁸ | −0.337 | +616 | +617 | +619 | +615 | +625 | 1.51×10¹⁵ |
| 600 | 10¹⁹ | −0.275 | +513 | +513 | +515 | +511 | +521 | 5.02×10¹⁵ |
| 600 | 3×10¹⁹ | −0.218 | +417 | +418 | +420 | +416 | +426 | 1.50×10¹⁶ |
| 600 | 10²⁰ | −0.155 | +312 | +313 | +314 | +311 | +321 | 4.90×10¹⁶ |
| 600 | 3×10²⁰ | −0.095 | +213 | +213 | +215 | +212 | +222 | 1.39×10¹⁷ |
| 600 | 10²¹ | −0.019 | +91 | +91 | +93 | +89 | +103 | 3.74×10¹⁷ |
| 900 | 10¹⁷ | −0.784 | +908 | +907 | +906 | +907 | +916 | 3.43×10¹³ |
| 900 | 3×10¹⁷ | −0.699 | +815 | +815 | +816 | +814 | +823 | 1.03×10¹⁴ |
| 900 | 10¹⁸ | −0.606 | +711 | +711 | +713 | +710 | +719 | 3.43×10¹⁴ |
| 900 | 3×10¹⁸ | −0.521 | +617 | +617 | +618 | +616 | +624 | 1.03×10¹⁵ |
| 900 | 10¹⁹ | −0.427 | +513 | +513 | +514 | +512 | +520 | 3.42×10¹⁵ |
| 900 | 3×10¹⁹ | −0.341 | +418 | +418 | +419 | +417 | +425 | 1.02×10¹⁶ |
| 900 | 10²⁰ | −0.247 | +312 | +312 | +314 | +311 | +320 | 3.34×10¹⁶ |
| 900 | 3×10²⁰ | −0.157 | +213 | +213 | +214 | +212 | +221 | 9.50×10¹⁶ |
| 900 | 10²¹ | −0.045 | +90 | +90 | +91 | +89 | +100 | 2.54×10¹⁷ |

With four different tenths of the k-points left out of the fit, the mean S at 300 K and 10¹⁹ holes per cm³ is +507.1, +507.3, +507.0 and +507.1.

With electrons, which are too heavy for band transport, so that these are formal values, BoltzTraP2's sums give the following, with S in μV/K:

| T (K) | Net doping per cm³ | Fermi level into the band (eV) | S xx | S yy | S zz | Mean S | Mean S in the second model | σ/τ (S/(m s)) |
| --- | --- | --- | --- | --- | --- | --- | --- | --- |
| 300 | 10¹⁷ | −0.249 | −947 | −961 | −951 | −952 | −953 | 1.30×10¹⁴ |
| 300 | 3×10¹⁷ | −0.221 | −853 | −866 | −856 | −858 | −858 | 3.89×10¹⁴ |
| 300 | 10¹⁸ | −0.190 | −749 | −763 | −752 | −754 | −754 | 1.30×10¹⁵ |
| 300 | 3×10¹⁸ | −0.161 | −654 | −668 | −657 | −659 | −660 | 3.89×10¹⁵ |
| 300 | 10¹⁹ | −0.130 | −550 | −564 | −554 | −555 | −556 | 1.29×10¹⁶ |
| 300 | 3×10¹⁹ | −0.102 | −456 | −469 | −459 | −461 | −461 | 3.87×10¹⁶ |
| 300 | 10²⁰ | −0.070 | −351 | −365 | −355 | −357 | −357 | 1.28×10¹⁷ |
| 300 | 3×10²⁰ | −0.040 | −255 | −270 | −261 | −261 | −263 | 3.71×10¹⁷ |
| 300 | 10²¹ | −0.003 | −147 | −164 | −159 | −156 | −160 | 1.10×10¹⁸ |
| 600 | 10¹⁷ | −0.536 | −999 | −1004 | −1014 | −1005 | −1009 | 8.04×10¹³ |
| 600 | 3×10¹⁷ | −0.479 | −905 | −909 | −920 | −910 | −914 | 2.41×10¹⁴ |
| 600 | 10¹⁸ | −0.417 | −801 | −806 | −816 | −807 | −810 | 8.04×10¹⁴ |
| 600 | 3×10¹⁸ | −0.360 | −706 | −711 | −721 | −712 | −716 | 2.41×10¹⁵ |
| 600 | 10¹⁹ | −0.298 | −602 | −607 | −618 | −608 | −612 | 8.03×10¹⁵ |
| 600 | 3×10¹⁹ | −0.241 | −508 | −513 | −523 | −513 | −517 | 2.40×10¹⁶ |
| 600 | 10²⁰ | −0.178 | −404 | −409 | −419 | −410 | −413 | 7.96×10¹⁶ |
| 600 | 3×10²⁰ | −0.119 | −309 | −314 | −325 | −315 | −319 | 2.34×10¹⁷ |
| 600 | 10²¹ | −0.051 | −206 | −209 | −222 | −211 | −215 | 7.32×10¹⁷ |
| 900 | 10¹⁷ | −0.836 | −1038 | −1030 | −1043 | −1036 | −1037 | 5.96×10¹³ |
| 900 | 3×10¹⁷ | −0.750 | −944 | −936 | −948 | −942 | −943 | 1.79×10¹⁴ |
| 900 | 10¹⁸ | −0.657 | −840 | −833 | −845 | −838 | −839 | 5.96×10¹⁴ |
| 900 | 3×10¹⁸ | −0.572 | −746 | −738 | −750 | −743 | −745 | 1.79×10¹⁵ |
| 900 | 10¹⁹ | −0.478 | −642 | −634 | −646 | −640 | −641 | 5.95×10¹⁵ |
| 900 | 3×10¹⁹ | −0.393 | −547 | −539 | −552 | −545 | −546 | 1.78×10¹⁶ |
| 900 | 10²⁰ | −0.299 | −444 | −436 | −448 | −441 | −443 | 5.92×10¹⁶ |
| 900 | 3×10²⁰ | −0.212 | −349 | −341 | −353 | −347 | −348 | 1.75×10¹⁷ |
| 900 | 10²¹ | −0.113 | −247 | −236 | −249 | −243 | −244 | 5.57×10¹⁷ |

With four different tenths of the k-points left out of the fit, the mean S at 300 K and 10¹⁹ electrons per cm³ is −555.5, −555.1, −553.8 and −554.1.

## Ordering F1-40

### From the bands alone

The Seebeck coefficient S is the mean entropy that a carrier takes with it, over its charge. It depends on how the time between collisions changes with energy, and not on its size, so with few carriers, all of one kind, the bands nearly settle it. Rigid bands are filled to each doping. Two simple models show how much it hangs on the scattering: one time for all carriers, and a rate in proportion to the density of states, as sound waves give. σ/τ is the conductivity for each second of that one time. A mean S is tr(σS)/tr σ, in which each direction counts by its conductivity, so off-diagonal terms can put it outside the three entries shown. The second model's rate can turn the sign of S, which is that model's doing and no prediction. Where heat excites about as many carriers as the doping gives, electrons and holes cancel in S, which then hangs on the gap and on the ratio of their times.

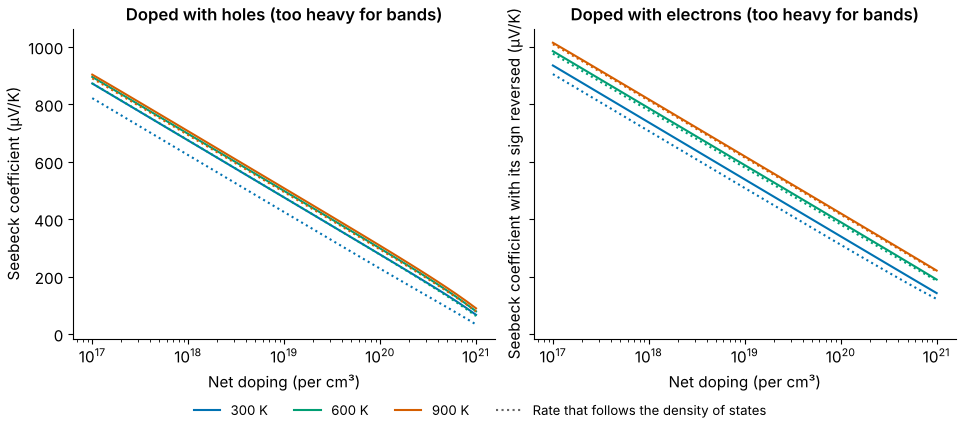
The Seebeck coefficient of ordering F1-40 of NaLi6Cr8CuO28 (F1) from its bands alone, for grains side by side. Solid lines give every carrier the same time between collisions, and dotted ones a rate of scattering in proportion to the density of states. Where the carriers are too heavy for bands, the values are only formal.

With holes, which are too heavy for band transport, so that these are formal values, BoltzTraP2's sums give the following, with S in μV/K:

| T (K) | Net doping per cm³ | Fermi level into the band (eV) | S xx | S yy | S zz | Mean S | Mean S in the second model | σ/τ (S/(m s)) |
| --- | --- | --- | --- | --- | --- | --- | --- | --- |
| 300 | 10¹⁷ | −0.218 | +857 | +867 | +879 | +872 | +821 | 2.26×10¹⁴ |
| 300 | 3×10¹⁷ | −0.190 | +762 | +772 | +784 | +778 | +727 | 6.78×10¹⁴ |
| 300 | 10¹⁸ | −0.159 | +658 | +669 | +680 | +674 | +623 | 2.26×10¹⁵ |
| 300 | 3×10¹⁸ | −0.130 | +564 | +574 | +586 | +579 | +528 | 6.77×10¹⁵ |
| 300 | 10¹⁹ | −0.099 | +460 | +470 | +482 | +475 | +425 | 2.25×10¹⁶ |
| 300 | 3×10¹⁹ | −0.070 | +365 | +375 | +387 | +381 | +330 | 6.68×10¹⁶ |
| 300 | 10²⁰ | −0.038 | +262 | +271 | +283 | +277 | +228 | 2.15×10¹⁷ |
| 300 | 3×10²⁰ | −0.007 | +166 | +175 | +187 | +181 | +135 | 5.88×10¹⁷ |
| 300 | 10²¹ | +0.035 | +55 | +61 | +72 | +67 | +33 | 1.42×10¹⁸ |
| 600 | 10¹⁷ | −0.485 | +889 | +894 | +898 | +895 | +873 | 1.11×10¹⁴ |
| 600 | 3×10¹⁷ | −0.428 | +794 | +799 | +803 | +801 | +778 | 3.33×10¹⁴ |
| 600 | 10¹⁸ | −0.366 | +690 | +695 | +700 | +697 | +674 | 1.11×10¹⁵ |
| 600 | 3×10¹⁸ | −0.309 | +596 | +601 | +605 | +602 | +580 | 3.32×10¹⁵ |
| 600 | 10¹⁹ | −0.247 | +492 | +497 | +501 | +498 | +476 | 1.10×10¹⁶ |
| 600 | 3×10¹⁹ | −0.190 | +397 | +402 | +406 | +403 | +381 | 3.29×10¹⁶ |
| 600 | 10²⁰ | −0.126 | +292 | +297 | +301 | +298 | +276 | 1.07×10¹⁷ |
| 600 | 3×10²⁰ | −0.066 | +194 | +198 | +202 | +199 | +179 | 2.99×10¹⁷ |
| 600 | 10²¹ | +0.010 | +75 | +80 | +81 | +79 | +62 | 7.62×10¹⁷ |
| 900 | 10¹⁷ | −0.756 | +902 | +911 | +903 | +903 | +890 | 7.25×10¹³ |
| 900 | 3×10¹⁷ | −0.671 | +810 | +818 | +809 | +810 | +796 | 2.17×10¹⁴ |
| 900 | 10¹⁸ | −0.578 | +707 | +715 | +705 | +706 | +692 | 7.24×10¹⁴ |
| 900 | 3×10¹⁸ | −0.492 | +612 | +620 | +610 | +611 | +598 | 2.17×10¹⁵ |
| 900 | 10¹⁹ | −0.399 | +509 | +516 | +506 | +507 | +494 | 7.22×10¹⁵ |
| 900 | 3×10¹⁹ | −0.313 | +414 | +421 | +411 | +412 | +399 | 2.15×10¹⁶ |
| 900 | 10²⁰ | −0.218 | +309 | +317 | +306 | +307 | +294 | 7.02×10¹⁶ |
| 900 | 3×10²⁰ | −0.128 | +211 | +220 | +207 | +209 | +196 | 1.98×10¹⁷ |
| 900 | 10²¹ | −0.017 | +96 | +108 | +85 | +89 | +79 | 5.15×10¹⁷ |

With four different tenths of the k-points left out of the fit, the mean S at 300 K and 10¹⁹ holes per cm³ is +475.4, +475.3, +475.3 and +475.2.

With electrons, which are too heavy for band transport, so that these are formal values, BoltzTraP2's sums give the following, with S in μV/K:

| T (K) | Net doping per cm³ | Fermi level into the band (eV) | S xx | S yy | S zz | Mean S | Mean S in the second model | σ/τ (S/(m s)) |
| --- | --- | --- | --- | --- | --- | --- | --- | --- |
| 300 | 10¹⁷ | −0.240 | −962 | −934 | −918 | −935 | −905 | 1.99×10¹⁴ |
| 300 | 3×10¹⁷ | −0.211 | −868 | −840 | −824 | −840 | −810 | 5.96×10¹⁴ |
| 300 | 10¹⁸ | −0.180 | −764 | −736 | −720 | −737 | −707 | 1.99×10¹⁵ |
| 300 | 3×10¹⁸ | −0.152 | −669 | −641 | −625 | −642 | −612 | 5.95×10¹⁵ |
| 300 | 10¹⁹ | −0.120 | −566 | −538 | −522 | −538 | −508 | 1.98×10¹⁶ |
| 300 | 3×10¹⁹ | −0.092 | −471 | −443 | −427 | −444 | −414 | 5.92×10¹⁶ |
| 300 | 10²⁰ | −0.060 | −366 | −339 | −323 | −340 | −311 | 1.94×10¹⁷ |
| 300 | 3×10²⁰ | −0.030 | −270 | −245 | −229 | −245 | −218 | 5.56×10¹⁷ |
| 300 | 10²¹ | +0.007 | −162 | −141 | −126 | −142 | −122 | 1.59×10¹⁸ |
| 600 | 10¹⁷ | −0.525 | −1006 | −976 | −976 | −985 | −976 | 1.08×10¹⁴ |
| 600 | 3×10¹⁷ | −0.469 | −911 | −881 | −881 | −890 | −882 | 3.23×10¹⁴ |
| 600 | 10¹⁸ | −0.406 | −807 | −777 | −778 | −786 | −778 | 1.08×10¹⁵ |
| 600 | 3×10¹⁸ | −0.350 | −713 | −683 | −683 | −692 | −683 | 3.23×10¹⁵ |
| 600 | 10¹⁹ | −0.287 | −609 | −579 | −579 | −588 | −579 | 1.08×10¹⁶ |
| 600 | 3×10¹⁹ | −0.230 | −514 | −484 | −485 | −493 | −485 | 3.22×10¹⁶ |
| 600 | 10²⁰ | −0.168 | −410 | −380 | −381 | −389 | −381 | 1.06×10¹⁷ |
| 600 | 3×10²⁰ | −0.109 | −315 | −285 | −286 | −294 | −287 | 3.11×10¹⁷ |
| 600 | 10²¹ | −0.041 | −211 | −178 | −182 | −190 | −185 | 9.45×10¹⁷ |
| 900 | 10¹⁷ | −0.824 | −1035 | −1003 | −1009 | −1014 | −1009 | 7.38×10¹³ |
| 900 | 3×10¹⁷ | −0.739 | −941 | −909 | −916 | −921 | −916 | 2.21×10¹⁴ |
| 900 | 10¹⁸ | −0.646 | −837 | −806 | −812 | −817 | −812 | 7.37×10¹⁴ |
| 900 | 3×10¹⁸ | −0.560 | −743 | −711 | −718 | −722 | −718 | 2.21×10¹⁵ |
| 900 | 10¹⁹ | −0.467 | −639 | −607 | −614 | −619 | −614 | 7.37×10¹⁵ |
| 900 | 3×10¹⁹ | −0.382 | −544 | −512 | −519 | −524 | −519 | 2.21×10¹⁶ |
| 900 | 10²⁰ | −0.288 | −440 | −408 | −416 | −420 | −416 | 7.30×10¹⁶ |
| 900 | 3×10²⁰ | −0.201 | −345 | −313 | −321 | −325 | −321 | 2.15×10¹⁷ |
| 900 | 10²¹ | −0.101 | −241 | −208 | −217 | −221 | −217 | 6.70×10¹⁷ |

With four different tenths of the k-points left out of the fit, the mean S at 300 K and 10¹⁹ electrons per cm³ is −538.1, −537.8, −538.0 and −537.3.

### Limits

The error bar on a Seebeck coefficient from the bands alone is its largest change when a tenth of the k-points is left out of the fit. That covers the sampling alone, and not the functional or the model. No power factor of F1-1 is given for holes. The holes' conductivity mass is over 3 electron masses, so they would go only about an atomic spacing between collisions, and band transport doesn't describe them. No power factor of F1-1 is given for electrons. The electrons' conductivity mass is over 3 electron masses, so they would go only about an atomic spacing between collisions, and band transport doesn't describe them. The holes are so heavy that they may hop, and the Seebeck coefficient of a band then doesn't apply. The electrons are so heavy that they may hop, and the Seebeck coefficient of a band then doesn't apply. The bands are taken as rigid, and as they are at 0 K. Whether the crystal can be doped so far, or survives these temperatures, isn't decided here.
